# Powder patterns and thermal motion: Sr4Cu8Si5Se3O24, polymorph S12

DFT here is VASP in r²SCAN+rVV10.

The nominal charges in Sr4Cu8Si5Se3O24 are Sr +2, Cu +1, Si +4, Se +4 and O -2.

The phonons here are calculated in the learned interatomic potential that was used for the structure search.

A powder pattern is how a laboratory would recognise the phase. The lines' places follow from the cell by Bragg's law, λ = 2d sin θ, and their strengths from the structure factor F = Σ f·exp(−2π² g·U·g)·exp(2πi g·r), summed over the atoms. Here g is the reciprocal vector of length 1/d, r an atom's place, U its tensor of mean square displacements, and f its scattering strength. For X-rays f starts at the atomic number and falls with sin θ/λ, and for neutrons it's a fixed length, which doesn't grow with the atomic number. Both come from standard tables for neutral, natural atoms. The wavelength is set to λ = 1.5406 Å (copper Kα₁) throughout.

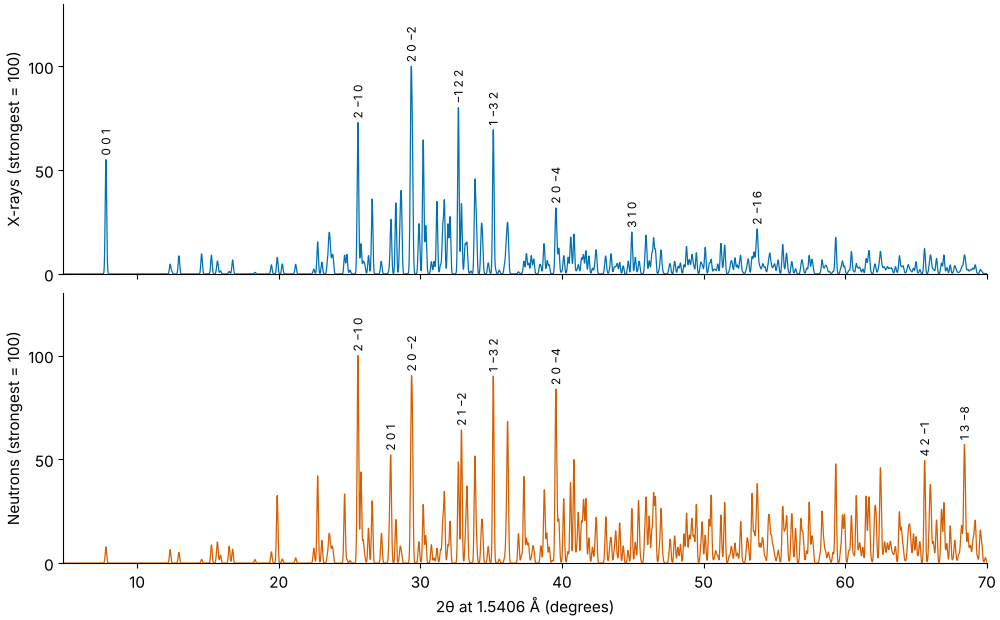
The calculated powder pattern of S12, for X-rays (top) and neutrons (bottom). Lines are given a full width of 0.12°, and some strong peaks are labelled, in the conventional cell of S12, by the reflection that adds the most at their top.

## Polymorph S12

DFT's static cell, in P1, has a = 7.055, b = 7.759 and c = 11.831 Å, with α = 106.7°, β = 90.0° and γ = 105.3°. The thermal strain comes from the learned potential's phonons in twelve strained cells. To first order it is the elastic compliance times Σ E·γ/V, where E is a mode's energy with its zero-point part, γ its Grüneisen tensor and V the volume. At 300 K that gives 0.68%, 0.47% and 0.43% along a, b and c. The cell then has a = 7.102, b = 7.796 and c = 11.881 Å, with α = 107.0°, β = 90.1° and γ = 105.2°, which is 1.5% larger in volume. The fractional coordinates are left as DFT's.

### Thermal motion

An atom of mass m has U = Σ E·e·e*/(m·ω²), averaged over the mesh's wave vectors and summed over the branches, where E is a mode's energy with its zero-point part and e the atom's part of its eigenvector. These come from the learned potential's harmonic phonons, on a mesh of 8×8×6. A finite mesh misses a little of the longest waves' motion. At 300 K the distinct sites have the following, in Å², with B = 8π²U for the mean.

| Element and Wyckoff letter | x | y | z | Least U | Middle | Greatest | Mean U | B |
| --- | --- | --- | --- | --- | --- | --- | --- | --- |
| O a | 0.4067 | 0.4078 | 0.1673 | 0.0076 | 0.0123 | 0.0234 | 0.0144 | 1.14 |
| O a | 0.4969 | 0.0785 | 0.0998 | 0.0060 | 0.0117 | 0.0213 | 0.0130 | 1.03 |
| O a | 0.4967 | 0.1911 | 0.4621 | 0.0093 | 0.0116 | 0.0167 | 0.0126 | 0.99 |
| O a | 0.8948 | 0.3493 | 0.4761 | 0.0067 | 0.0104 | 0.0220 | 0.0130 | 1.03 |
| O a | 0.6599 | 0.3374 | 0.3006 | 0.0075 | 0.0108 | 0.0176 | 0.0120 | 0.95 |
| O a | 0.7199 | 0.0220 | 0.3148 | 0.0061 | 0.0083 | 0.0181 | 0.0108 | 0.86 |
| O a | 0.0071 | 0.5732 | 0.7117 | 0.0091 | 0.0191 | 0.0232 | 0.0171 | 1.35 |
| O a | 0.7741 | 0.2236 | 0.6883 | 0.0094 | 0.0139 | 0.0214 | 0.0149 | 1.17 |
| O a | 0.0794 | 0.5567 | 0.2850 | 0.0078 | 0.0099 | 0.0129 | 0.0102 | 0.81 |
| O a | 0.1023 | 0.6280 | 0.0812 | 0.0073 | 0.0104 | 0.0131 | 0.0102 | 0.81 |
| O a | 0.7875 | 0.4935 | 0.8754 | 0.0099 | 0.0163 | 0.0235 | 0.0166 | 1.31 |
| O a | 0.7718 | 0.3850 | 0.1059 | 0.0063 | 0.0078 | 0.0161 | 0.0101 | 0.80 |
| O a | 0.7145 | 0.7325 | 0.5915 | 0.0087 | 0.0133 | 0.0218 | 0.0146 | 1.15 |
| O a | 0.3327 | 0.5620 | 0.5898 | 0.0091 | 0.0108 | 0.0183 | 0.0127 | 1.00 |
| O a | 0.5877 | 0.7620 | 0.0290 | 0.0079 | 0.0109 | 0.0169 | 0.0119 | 0.94 |
| O a | 0.7151 | 0.0044 | 0.9114 | 0.0079 | 0.0124 | 0.0195 | 0.0133 | 1.05 |
| O a | 0.4439 | 0.7997 | 0.4677 | 0.0105 | 0.0111 | 0.0221 | 0.0145 | 1.15 |
| O a | 0.3182 | 0.8408 | 0.9031 | 0.0077 | 0.0118 | 0.0150 | 0.0115 | 0.91 |
| O a | 0.0788 | 0.0509 | 0.2300 | 0.0078 | 0.0119 | 0.0157 | 0.0118 | 0.93 |
| O a | 0.8299 | 0.7291 | 0.2244 | 0.0058 | 0.0086 | 0.0176 | 0.0106 | 0.84 |
| O a | 0.1481 | 0.1464 | 0.9180 | 0.0112 | 0.0124 | 0.0256 | 0.0164 | 1.29 |
| O a | 0.3418 | 0.3356 | 0.7805 | 0.0087 | 0.0115 | 0.0266 | 0.0156 | 1.23 |
| O a | 0.0109 | 0.9565 | 0.4328 | 0.0083 | 0.0099 | 0.0190 | 0.0124 | 0.98 |
| O a | 0.1481 | 0.9890 | 0.6860 | 0.0075 | 0.0153 | 0.0478 | 0.0235 | 1.86 |
| Si a | 0.9174 | 0.9468 | 0.3082 | 0.0056 | 0.0067 | 0.0094 | 0.0072 | 0.57 |
| Si a | 0.6991 | 0.2310 | 0.3949 | 0.0059 | 0.0070 | 0.0090 | 0.0073 | 0.58 |
| Si a | 0.5706 | 0.3022 | 0.1669 | 0.0058 | 0.0071 | 0.0083 | 0.0071 | 0.56 |
| Si a | 0.9508 | 0.5694 | 0.1763 | 0.0056 | 0.0068 | 0.0077 | 0.0067 | 0.53 |
| Si a | 0.5280 | 0.9187 | 0.9814 | 0.0062 | 0.0079 | 0.0082 | 0.0074 | 0.59 |
| Cu a | 0.2938 | 0.1261 | 0.3461 | 0.0085 | 0.0152 | 0.0167 | 0.0135 | 1.07 |
| Cu a | 0.1288 | 0.3148 | 0.2489 | 0.0080 | 0.0161 | 0.0305 | 0.0182 | 1.44 |
| Cu a | 0.4705 | 0.5371 | 0.9095 | 0.0080 | 0.0140 | 0.0194 | 0.0138 | 1.09 |
| Cu a | 0.7802 | 0.2588 | 0.9049 | 0.0114 | 0.0177 | 0.0242 | 0.0178 | 1.40 |
| Cu a | 0.3324 | 0.6929 | 0.7507 | 0.0089 | 0.0145 | 0.0166 | 0.0133 | 1.05 |
| Cu a | 0.6946 | 0.8824 | 0.7460 | 0.0116 | 0.0166 | 0.0194 | 0.0159 | 1.26 |
| Cu a | 0.5774 | 0.0377 | 0.5783 | 0.0099 | 0.0163 | 0.0227 | 0.0163 | 1.29 |
| Cu a | 0.1442 | 0.3950 | 0.9915 | 0.0087 | 0.0137 | 0.0262 | 0.0162 | 1.28 |
| Se a | 0.7708 | 0.4589 | 0.7236 | 0.0089 | 0.0096 | 0.0127 | 0.0104 | 0.82 |
| Se a | 0.5097 | 0.6151 | 0.4954 | 0.0073 | 0.0102 | 0.0117 | 0.0097 | 0.77 |
| Se a | 0.3065 | 0.1190 | 0.8061 | 0.0080 | 0.0101 | 0.0128 | 0.0103 | 0.81 |
| Sr a | 0.4315 | 0.7318 | 0.2171 | 0.0079 | 0.0104 | 0.0123 | 0.0102 | 0.80 |
| Sr a | 0.1060 | 0.2486 | 0.5973 | 0.0076 | 0.0084 | 0.0177 | 0.0112 | 0.89 |
| Sr a | 0.0504 | 0.6929 | 0.5120 | 0.0072 | 0.0088 | 0.0099 | 0.0086 | 0.68 |
| Sr a | 0.9929 | 0.8472 | 0.9849 | 0.0102 | 0.0108 | 0.0236 | 0.0148 | 1.17 |

| T (K) | Mean U of O | Mean U of Si | Mean U of Cu | Mean U of Se | Mean U of Sr |
| --- | --- | --- | --- | --- | --- |
| 0 | 0.0038 | 0.0019 | 0.0027 | 0.0017 | 0.0019 |
| 100 | 0.0059 | 0.0031 | 0.0057 | 0.0038 | 0.0041 |
| 200 | 0.0095 | 0.0051 | 0.0106 | 0.0069 | 0.0076 |
| 300 | 0.0135 | 0.0071 | 0.0156 | 0.0101 | 0.0112 |
| 400 | 0.0176 | 0.0093 | 0.0207 | 0.0134 | 0.0149 |
| 600 | 0.0259 | 0.0137 | 0.0309 | 0.0201 | 0.0222 |
| 900 | 0.0384 | 0.0203 | 0.0463 | 0.0300 | 0.0332 |

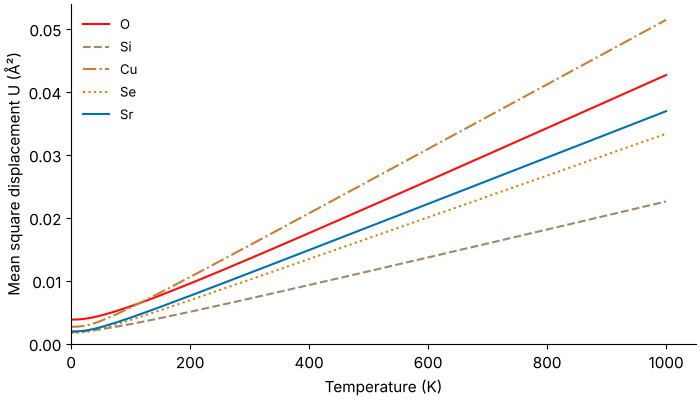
The harmonic mean square displacement along one direction in S12, averaged over directions and over each element's atoms. What remains at 0 K is zero-point motion.

### The strongest X-ray line, worked through

For −1 2 2, d = 2.7372 Å, so 2θ = 32.69° and sin θ/λ = 0.1827 per Å. Each element's sum is over its atoms in the calculated cell of 44, and holds their phases and thermal factors.

| Element | f (electrons) | Sum, real part | Imaginary part |
| --- | --- | --- | --- |
| O | 5.92 | 8.024 | −2.424 |
| Si | 10.02 | −3.502 | 0.593 |
| Cu | 24.17 | −4.389 | −2.804 |
| Se | 27.69 | −1.979 | −1.755 |
| Sr | 30.74 | −2.855 | −0.373 |

Adding f times each sum gives |F| = 272.7 electrons. The line's strength is |F|² times the number of equivalent reflections, 2, times the Lorentz and polarisation factor (1 + cos²2θ)/(sin²θ·cos θ) = 22.5. Neutrons have the same form without the factor 1 + cos²2θ.

### Lines

From 2θ = 3.1° to 70°, 478 distinct reflections reach 1% of the strongest for X-rays or for neutrons. These are the 150 strongest. Reflections that overlap are listed apart.

| h k l | d (Å) | 2θ (°) | Equivalents | X-ray F (electrons) | X-ray strength (strongest = 100) | Neutron F (fm) | Neutron strength (strongest = 100) |
| --- | --- | --- | --- | --- | --- | --- | --- |
| 0 0 1 | 11.3236 | 7.80 | 2 | 52.1 | 69.7 | 6.7 | 8.7 |
| 1 0 0 | 6.8294 | 12.95 | 2 | 34.6 | 11.1 | 9.0 | 5.7 |
| 1 0 −1 | 6.0798 | 14.56 | 2 | 41.1 | 12.3 | 6.0 | 2.0 |
| 1 −1 0 | 5.8050 | 15.25 | 2 | 41.6 | 11.4 | 13.9 | 9.7 |
| 1 1 −1 | 4.4604 | 19.89 | 2 | 15.5 | 0.9 | 25.0 | 18.7 |
| 1 −1 2 | 4.4575 | 19.90 | 2 | 49.0 | 9.2 | 24.3 | 17.7 |
| 0 1 2 | 3.9054 | 22.75 | 2 | 82.1 | 19.6 | 44.9 | 46.7 |
| 0 1 −3 | 3.8556 | 23.05 | 2 | 50.4 | 7.2 | 23.2 | 12.1 |
| 0 0 3 | 3.7745 | 23.55 | 2 | 86.3 | 20.1 | 24.2 | 12.7 |
| 0 2 −1 | 3.7611 | 23.64 | 2 | 74.4 | 14.8 | 20.6 | 9.1 |
| 1 −2 0 | 3.6081 | 24.65 | 2 | 68.2 | 11.4 | 43.1 | 36.9 |
| 0 2 0 | 3.5850 | 24.82 | 2 | 70.0 | 11.9 | 9.8 | 1.9 |
| 1 −2 2 | 3.4804 | 25.57 | 2 | 122.3 | 34.0 | 50.2 | 46.6 |
| 2 −1 0 | 3.4756 | 25.61 | 2 | 167.7 | 63.7 | 62.1 | 71.0 |
| 1 −1 3 | 3.4492 | 25.81 | 2 | 90.9 | 18.4 | 51.7 | 48.6 |
| 1 0 −3 | 3.4285 | 25.97 | 2 | 56.5 | 7.0 | 25.8 | 11.9 |
| 2 −1 1 | 3.3807 | 26.34 | 2 | 72.4 | 11.2 | 32.7 | 18.7 |
| 2 0 −1 | 3.3485 | 26.60 | 2 | 147.9 | 45.7 | 44.1 | 33.3 |
| −2 1 1 | 3.2675 | 27.27 | 2 | 36.5 | 2.6 | 26.4 | 11.4 |
| −1 2 1 | 3.2051 | 27.81 | 2 | 35.3 | 2.4 | 29.0 | 13.2 |
| 2 0 1 | 3.1954 | 27.90 | 2 | 64.6 | 7.9 | 49.5 | 38.3 |
| 1 0 3 | 3.1913 | 27.94 | 2 | 119.3 | 26.8 | 36.5 | 20.8 |
| 0 2 1 | 3.1540 | 28.27 | 2 | 153.7 | 43.4 | 39.1 | 23.3 |
| 1 1 2 | 3.1220 | 28.57 | 2 | 127.2 | 29.1 | 22.9 | 7.8 |
| 0 2 −3 | 3.1121 | 28.66 | 2 | 156.9 | 43.9 | 18.9 | 5.3 |
| 2 −1 2 | 3.0456 | 29.30 | 2 | 134.7 | 30.9 | 24.6 | 8.6 |
| 2 0 −2 | 3.0399 | 29.36 | 2 | 233.9 | 92.7 | 71.9 | 73.3 |
| 1 −2 3 | 3.0314 | 29.44 | 2 | 195.4 | 64.3 | 67.3 | 64.0 |
| 0 1 3 | 2.9879 | 29.88 | 2 | 101.9 | 16.9 | 25.1 | 8.7 |
| 1 2 −1 | 2.9830 | 29.93 | 2 | 104.1 | 17.6 | 17.0 | 4.0 |
| 0 1 −4 | 2.9565 | 30.20 | 2 | 226.4 | 81.7 | 48.2 | 31.3 |
| −1 1 3 | 2.9402 | 30.38 | 2 | 116.7 | 21.4 | 33.0 | 14.5 |
| 1 2 0 | 2.8667 | 31.17 | 2 | 172.2 | 44.2 | 25.1 | 8.0 |
| 0 0 4 | 2.8309 | 31.58 | 2 | 137.2 | 27.3 | 40.6 | 20.4 |
| 2 0 2 | 2.8205 | 31.70 | 2 | 173.7 | 43.4 | 54.8 | 36.9 |
| 2 1 0 | 2.7989 | 31.95 | 2 | 146.1 | 30.2 | 28.3 | 9.7 |
| 2 −2 2 | 2.7862 | 32.10 | 2 | 157.3 | 34.6 | 43.1 | 22.3 |
| −1 2 2 | 2.7372 | 32.69 | 2 | 272.7 | 100.0 | 62.5 | 45.3 |
| 2 1 −2 | 2.7198 | 32.90 | 2 | 179.9 | 42.9 | 78.8 | 71.2 |
| 1 0 −4 | 2.6970 | 33.19 | 2 | 94.2 | 11.6 | 35.1 | 13.9 |
| 1 1 −4 | 2.6888 | 33.29 | 2 | 115.7 | 17.3 | 58.0 | 37.7 |
| 2 0 −3 | 2.6460 | 33.85 | 2 | 191.1 | 45.6 | 65.8 | 47.1 |
| 2 −1 3 | 2.6378 | 33.96 | 2 | 153.3 | 29.1 | 35.2 | 13.4 |
| 1 2 1 | 2.6119 | 34.31 | 2 | 140.9 | 24.1 | 36.6 | 14.2 |
| 2 1 1 | 2.6057 | 34.39 | 2 | 124.8 | 18.8 | 41.7 | 18.3 |
| 1 −3 2 | 2.5509 | 35.15 | 2 | 276.9 | 88.1 | 99.3 | 100.0 |
| 0 3 −2 | 2.4882 | 36.07 | 2 | 125.1 | 17.0 | 39.0 | 14.8 |
| 2 1 −3 | 2.4819 | 36.16 | 2 | 132.5 | 19.0 | 80.5 | 62.4 |
| 2 0 3 | 2.4320 | 36.93 | 2 | 35.8 | 1.3 | 41.2 | 15.8 |
| 1 −3 3 | 2.4078 | 37.32 | 2 | 87.9 | 7.8 | 71.3 | 46.2 |
| 0 1 4 | 2.3969 | 37.49 | 2 | 111.0 | 12.3 | 37.5 | 12.7 |
| 0 1 −5 | 2.3760 | 37.83 | 2 | 106.2 | 11.0 | 15.8 | 2.2 |
| −1 2 3 | 2.3238 | 38.72 | 2 | 115.1 | 12.3 | 39.7 | 13.4 |
| 3 −1 1 | 2.3208 | 38.77 | 2 | 96.8 | 8.7 | 59.5 | 30.1 |
| 1 2 2 | 2.3120 | 38.92 | 2 | 34.8 | 1.1 | 40.8 | 14.0 |
| 3 0 0 | 2.2765 | 39.56 | 2 | 123.9 | 13.6 | 65.7 | 35.3 |
| 2 0 −4 | 2.2759 | 39.57 | 2 | 124.0 | 13.6 | 65.2 | 34.8 |
| 2 −3 0 | 2.2731 | 39.62 | 2 | 126.0 | 14.0 | 57.4 | 26.9 |
| 3 0 −1 | 2.2692 | 39.69 | 2 | 66.4 | 3.9 | 35.1 | 10.0 |
| 0 0 5 | 2.2647 | 39.77 | 2 | 93.2 | 7.6 | 35.7 | 10.3 |
| 2 −1 4 | 2.2632 | 39.80 | 2 | 94.8 | 7.8 | 38.0 | 11.7 |
| 1 −1 5 | 2.2457 | 40.12 | 2 | 86.1 | 6.4 | 58.2 | 27.0 |
| 3 −2 1 | 2.2199 | 40.61 | 2 | 142.0 | 16.8 | 74.2 | 43.0 |
| 2 1 −4 | 2.2081 | 40.84 | 2 | 92.5 | 7.1 | 49.7 | 19.1 |
| 0 3 1 | 2.2073 | 40.85 | 2 | 128.8 | 13.7 | 67.2 | 34.9 |
| 1 −2 5 | 2.1919 | 41.15 | 2 | 51.3 | 2.1 | 51.0 | 19.8 |
| 0 3 −4 | 2.1803 | 41.38 | 2 | 103.7 | 8.6 | 48.5 | 17.8 |
| −3 1 2 | 2.1731 | 41.52 | 2 | 116.2 | 10.7 | 57.8 | 25.1 |
| 1 3 −1 | 2.1647 | 41.69 | 2 | 133.7 | 14.1 | 67.4 | 33.9 |
| 1 1 4 | 2.1543 | 41.90 | 2 | 118.9 | 11.0 | 42.7 | 13.5 |
| 2 2 −3 | 2.1283 | 42.44 | 2 | 82.7 | 5.2 | 43.9 | 13.9 |
| 1 0 5 | 2.0973 | 43.10 | 2 | 110.9 | 9.0 | 56.7 | 22.6 |
| 1 2 −5 | 2.0800 | 43.47 | 2 | 128.9 | 11.9 | 41.9 | 12.2 |
| −1 3 2 | 2.0654 | 43.80 | 2 | 69.9 | 3.4 | 49.0 | 16.4 |
| 3 0 2 | 2.0529 | 44.08 | 2 | 101.3 | 7.1 | 56.4 | 21.5 |
| 3 1 0 | 2.0159 | 44.93 | 2 | 177.0 | 20.9 | 59.1 | 22.8 |
| −1 1 5 | 1.9960 | 45.40 | 2 | 60.7 | 2.4 | 55.7 | 19.9 |
| 2 2 −4 | 1.9762 | 45.88 | 2 | 113.4 | 8.2 | 42.7 | 11.5 |
| 1 3 −4 | 1.9737 | 45.94 | 2 | 146.0 | 13.5 | 51.3 | 16.5 |
| 1 −3 5 | 1.9730 | 45.96 | 2 | 98.4 | 6.1 | 45.9 | 13.2 |
| 3 −3 1 | 1.9647 | 46.17 | 2 | 107.4 | 7.2 | 52.5 | 17.2 |
| 2 −2 5 | 1.9575 | 46.35 | 2 | 128.2 | 10.2 | 47.4 | 13.9 |
| 0 2 4 | 1.9527 | 46.47 | 2 | 103.4 | 6.6 | 48.9 | 14.8 |
| 2 −1 5 | 1.9524 | 46.47 | 2 | 151.9 | 14.2 | 55.8 | 19.2 |
| 1 −4 2 | 1.9473 | 46.60 | 2 | 138.3 | 11.7 | 72.9 | 32.6 |
| 3 1 1 | 1.9321 | 46.99 | 2 | 70.7 | 3.0 | 43.3 | 11.4 |
| 1 −4 1 | 1.9318 | 47.00 | 2 | 134.5 | 10.9 | 52.9 | 16.9 |
| 2 2 2 | 1.8959 | 47.95 | 2 | 102.1 | 6.0 | 45.3 | 12.0 |
| −2 2 4 | 1.8710 | 48.62 | 2 | 99.7 | 5.5 | 52.2 | 15.6 |
| 2 −4 2 | 1.8649 | 48.79 | 2 | 167.5 | 15.5 | 56.9 | 18.4 |
| 3 −3 3 | 1.8575 | 49.00 | 2 | 95.7 | 5.0 | 45.1 | 11.4 |
| 3 0 −4 | 1.8521 | 49.15 | 2 | 57.1 | 1.8 | 43.2 | 10.4 |
| 0 4 −3 | 1.8508 | 49.19 | 2 | 135.4 | 9.9 | 49.8 | 13.9 |
| 1 1 5 | 1.8402 | 49.49 | 2 | 151.7 | 12.3 | 71.0 | 28.0 |
| 1 2 −6 | 1.8263 | 49.90 | 2 | 68.1 | 2.4 | 48.0 | 12.6 |
| 1 3 −5 | 1.8187 | 50.12 | 2 | 160.2 | 13.3 | 43.0 | 10.0 |
| 3 1 2 | 1.8098 | 50.38 | 2 | 78.3 | 3.2 | 62.2 | 20.8 |
| 2 2 −5 | 1.8049 | 50.53 | 2 | 81.9 | 3.4 | 58.5 | 18.4 |
| −3 1 4 | 1.8044 | 50.54 | 2 | 86.6 | 3.8 | 55.7 | 16.6 |
| 1 2 4 | 1.7821 | 51.22 | 2 | 162.1 | 13.0 | 65.3 | 22.4 |
| 2 3 −3 | 1.7731 | 51.50 | 2 | 166.4 | 13.5 | 70.9 | 26.1 |
| 4 −2 0 | 1.7378 | 52.62 | 2 | 144.3 | 9.7 | 65.9 | 21.8 |
| −2 4 1 | 1.7137 | 53.42 | 2 | 138.4 | 8.6 | 81.0 | 32.0 |
| −1 1 6 | 1.7098 | 53.55 | 2 | 156.5 | 10.9 | 42.1 | 8.6 |
| 1 4 −2 | 1.7032 | 53.78 | 2 | 125.8 | 7.0 | 45.4 | 10.0 |
| 2 −1 6 | 1.7024 | 53.80 | 2 | 149.3 | 9.9 | 72.0 | 25.0 |
| 3 −4 2 | 1.6801 | 54.58 | 2 | 111.8 | 5.3 | 63.8 | 19.2 |
| 0 2 −7 | 1.6771 | 54.69 | 2 | 145.4 | 9.0 | 46.4 | 10.1 |
| 2 −3 6 | 1.6523 | 55.58 | 2 | 155.8 | 10.0 | 60.1 | 16.6 |
| −1 3 4 | 1.6476 | 55.75 | 2 | 58.5 | 1.4 | 54.7 | 13.7 |
| 1 4 −4 | 1.6346 | 56.23 | 2 | 70.9 | 2.0 | 49.7 | 11.1 |
| 1 4 0 | 1.6275 | 56.50 | 2 | 82.2 | 2.7 | 59.8 | 16.0 |
| 0 0 7 | 1.6177 | 56.87 | 2 | 71.7 | 2.0 | 50.4 | 11.2 |
| −2 4 2 | 1.6026 | 57.46 | 2 | 143.1 | 7.8 | 74.3 | 24.0 |
| −3 4 1 | 1.5798 | 58.36 | 2 | 125.4 | 5.8 | 72.8 | 22.5 |
| 2 3 2 | 1.5564 | 59.33 | 2 | 124.5 | 5.5 | 54.7 | 12.4 |
| 0 4 −6 | 1.5560 | 59.34 | 2 | 182.5 | 11.8 | 79.0 | 25.9 |
| 1 0 7 | 1.5451 | 59.81 | 2 | 148.0 | 7.6 | 78.0 | 24.9 |
| 3 0 5 | 1.5417 | 59.95 | 2 | 116.4 | 4.7 | 79.4 | 25.7 |
| 2 1 −7 | 1.5304 | 60.44 | 2 | 177.0 | 10.6 | 75.3 | 22.8 |
| 2 −5 3 | 1.5226 | 60.78 | 2 | 70.6 | 1.7 | 72.3 | 20.9 |
| 4 1 1 | 1.5226 | 60.79 | 2 | 68.9 | 1.6 | 54.9 | 12.0 |
| −3 2 5 | 1.5072 | 61.47 | 2 | 152.7 | 7.6 | 87.3 | 29.9 |
| 0 5 −2 | 1.5026 | 61.68 | 2 | 143.0 | 6.6 | 60.9 | 14.5 |
| 2 −1 7 | 1.5019 | 61.71 | 2 | 127.6 | 5.3 | 52.7 | 10.8 |
| 2 4 −2 | 1.4915 | 62.19 | 2 | 55.5 | 1.0 | 64.0 | 15.8 |
| 2 −5 4 | 1.4857 | 62.46 | 2 | 69.7 | 1.5 | 52.7 | 10.7 |
| 1 3 4 | 1.4855 | 62.47 | 2 | 135.7 | 5.8 | 63.3 | 15.4 |
| 4 −3 4 | 1.4845 | 62.52 | 2 | 137.3 | 5.9 | 82.0 | 25.8 |
| 0 4 3 | 1.4572 | 63.82 | 2 | 121.0 | 4.4 | 71.9 | 19.2 |
| 1 4 2 | 1.4544 | 63.96 | 2 | 64.1 | 1.2 | 53.9 | 10.8 |
| 2 1 6 | 1.4443 | 64.46 | 2 | 124.6 | 4.6 | 61.7 | 14.0 |
| −4 2 4 | 1.4425 | 64.55 | 2 | 74.6 | 1.6 | 58.7 | 12.6 |
| 1 2 −8 | 1.4374 | 64.81 | 2 | 100.3 | 2.9 | 56.0 | 11.4 |
| 4 2 −1 | 1.4217 | 65.61 | 2 | 115.0 | 3.8 | 73.2 | 19.2 |
| 5 −1 0 | 1.4151 | 65.96 | 2 | 92.8 | 2.4 | 53.3 | 10.1 |
| 2 2 5 | 1.4144 | 66.00 | 2 | 99.9 | 2.8 | 69.5 | 17.1 |
| −2 5 1 | 1.4134 | 66.05 | 2 | 136.8 | 5.2 | 80.1 | 22.7 |
| −4 1 5 | 1.4056 | 66.46 | 2 | 149.8 | 6.2 | 69.0 | 16.7 |
| 3 −4 6 | 1.3993 | 66.80 | 2 | 108.0 | 3.2 | 58.8 | 12.1 |
| 3 −5 4 | 1.3963 | 66.96 | 2 | 164.7 | 7.4 | 69.1 | 16.6 |
| 3 0 6 | 1.3961 | 66.98 | 2 | 101.8 | 2.8 | 57.8 | 11.6 |
| 4 −1 5 | 1.3880 | 67.42 | 2 | 141.0 | 5.3 | 71.5 | 17.6 |
| 3 1 −7 | 1.3735 | 68.23 | 2 | 106.7 | 3.0 | 69.5 | 16.4 |
| 1 5 −1 | 1.3708 | 68.38 | 2 | 121.4 | 3.8 | 68.5 | 15.9 |
| 1 3 −8 | 1.3700 | 68.43 | 2 | 122.5 | 3.9 | 96.4 | 31.4 |
| 5 0 −1 | 1.3699 | 68.43 | 2 | 114.9 | 3.4 | 67.6 | 15.4 |
| −2 4 4 | 1.3686 | 68.50 | 2 | 137.6 | 4.9 | 68.0 | 15.6 |
| 5 0 0 | 1.3659 | 68.66 | 2 | 94.5 | 2.3 | 63.1 | 13.4 |
| 1 3 5 | 1.3509 | 69.53 | 2 | 43.9 | 0.5 | 57.1 | 10.8 |

## Limits

As a test, six supercells were drawn from the harmonic phonons' own distribution of displacements, with zero-point motion. This is the rms force that the harmonic constants miss in them, as a share of the whole, at the first of 100, 300 and 600 K where it passes 40%. The test's supercell is smaller than the phonons', and has harmonic constants of its own. A large share need not shift an element's mean frequency much.

| T (K) | All atoms of S12 | O | Si | Cu | Se | Sr |
| --- | --- | --- | --- | --- | --- | --- |
| 600 | 35% | 36% | 25% | 43% | 35% | 43% |

Texture, absorption, anomalous scattering and diffuse scattering are left out. For Cu in S12 43% of the rms force isn't harmonic at 600 K, so that element's motion is rough from there. No separate long-range electric term is added to the phonons, so the splitting of longitudinal from transverse optical modes is missing at Γ and rough near it.
